# Molecular dynamics: survival, melting and thermal motion: Fr5Hg, polymorph S147

Fr5Hg is treated as an alloy, with no charges.

Classical molecular dynamics in the open learned potential PET-MAD (pet-mad-s v1.6.0), which learned r²SCAN, by velocity Verlet with stochastic rescaling of the velocities and of the cell, which sample the constant-temperature, constant-pressure ensemble. It asks whether the structure survives heat, where it melts, and how its atoms move. The nuclei are classical, which overstates the heat capacity and the expansion of light or stiffly bound atoms near room temperature, and understates their motion. The potential has no explicit electrons. The runs last tens of picoseconds in small boxes, so surviving them shows that nothing happens quickly, and says nothing of slow decomposition. PET-MAD has no spin–orbit coupling, and no bar covers that. The atomic mass is taken as 223 for Fr, and the heat and damage of radioactive decay are left out.

## The box

Relaxed again in the learned potential PET-MAD, the cell has 12 atoms, with a = 5.411, b = 5.498 and c = 48.871 Å, α = 88.7°, β = 88.1° and γ = 60.8°. Its volume is 105.750 Å³ per atom, 13.4% more than in r²SCAN+rVV10. This is the smallest cell with its shortest edges, and all directions below refer to it.

| Atom | Element | x | y | z |
| --- | --- | --- | --- | --- |
| 1 | Hg | 0.0241 | 0.4170 | 0.6672 |
| 2 | Hg | 0.3577 | 0.7474 | 0.6672 |
| 3 | Fr | 0.5881 | 0.8790 | 0.1164 |
| 4 | Fr | 0.2047 | 0.4743 | 0.0143 |
| 5 | Fr | 0.3563 | 0.6893 | 0.3204 |
| 6 | Fr | 0.9717 | 0.2842 | 0.2185 |
| 7 | Fr | 0.1233 | 0.4981 | 0.5238 |
| 8 | Fr | 0.7415 | 0.0946 | 0.4223 |
| 9 | Fr | 0.6997 | 0.0854 | 0.6199 |
| 10 | Fr | 0.6758 | 0.0762 | 0.7140 |
| 11 | Fr | 0.8207 | 0.0703 | 0.9121 |
| 12 | Fr | 0.4361 | 0.6679 | 0.8104 |

It was repeated 3×3×1 times, which gives 108 atoms and a box 14.2 Å wide at its narrowest. The time step was 3 fs, set by the lightest atom.

## Heating until it flows

Three independent runs began at 100 K and were heated at 20 K/ps at zero pressure, with the cell free to change size and shape. The first run's table has every element. Each row is a mean over 2 ps. An element's order is the projection of its 20 strongest Bragg amplitudes on those of the crystal at rest, Re Σ F(hkl) F₀(hkl)* / Σ |F₀(hkl)|². Vibration lowers it gently, and melting takes it to 0. Its move is the mean squared shift, in Å², of its atoms' mean positions since two rows before. The order counts as lost from where its mean over the atoms stays under 0.25, which sliding layers or turning groups can bring about too. The box flows from where every element's move stays over 1.5 Å².

| T (K) | Enthalpy (meV/atom) | V (Å³/atom) | Hg order | Fr order | Mean order | Hg move | Fr move |
| --- | --- | --- | --- | --- | --- | --- | --- |
| 120 | 0.0 | 106.220 | 0.93 | 0.35 | 0.44 | 0.00 | 0.00 |
| 160 | 10.8 | 106.031 | 0.84 | 0.48 | 0.54 | 0.11 | 0.21 |
| 199 | 19.7 | 107.293 | 0.82 | 0.64 | 0.67 | 0.10 | 1.22 |
| 239 | 29.3 | 108.020 | 0.95 | 0.50 | 0.57 | 0.61 | 2.31 |
| 279 | 44.5 | 109.633 | 0.76 | 0.20 | 0.29 | 4.32 | 2.04 |
| 319 | 56.0 | 108.981 | 0.68 | 0.05 | 0.15 | 2.23 | 1.92 |
| 358 | 67.8 | 109.923 | 0.66 | 0.03 | 0.14 | 0.03 | 1.96 |
| 398 | 78.8 | 111.376 | 0.68 | 0.09 | 0.19 | 0.05 | 2.95 |
| 438 | 93.0 | 112.309 | 0.70 | 0.03 | 0.14 | 0.17 | 2.89 |
| 478 | 102.8 | 112.420 | 0.74 | 0.05 | 0.16 | 0.09 | 3.14 |
| 518 | 110.3 | 112.249 | 0.76 | 0.05 | 0.17 | 0.25 | 4.09 |
| 557 | 128.0 | 115.062 | 0.74 | 0.07 | 0.19 | 0.33 | 5.26 |
| 597 | 150.0 | 117.968 | 0.72 | 0.09 | 0.19 | 0.97 | 7.54 |
| 637 | 166.3 | 121.355 | 0.58 | 0.06 | 0.15 | 2.87 | 8.72 |
| 677 | 188.7 | 124.879 | 0.51 | 0.03 | 0.11 | 2.02 | 13.28 |
| 716 | 205.7 | 125.673 | 0.44 | 0.02 | 0.09 | 4.60 | 13.28 |
| 756 | 209.0 | 126.619 | 0.40 | 0.01 | 0.08 | 6.18 | 15.00 |
| 796 | 223.7 | 126.254 | 0.27 | 0.02 | 0.06 | 7.29 | 14.52 |
| 836 | 219.9 | 127.389 | 0.19 | -0.01 | 0.02 | 10.07 | 17.54 |
| 876 | 227.4 | 126.922 | 0.18 | -0.01 | 0.02 | 15.46 | 18.53 |
| 915 | 240.6 | 126.484 | 0.13 | -0.04 | -0.01 | 12.38 | 17.90 |
| 955 | 249.7 | 128.091 | 0.08 | 0.01 | 0.02 | 12.47 | 22.81 |
| 995 | 251.2 | 127.357 | 0.15 | 0.03 | 0.05 | 17.16 | 27.46 |

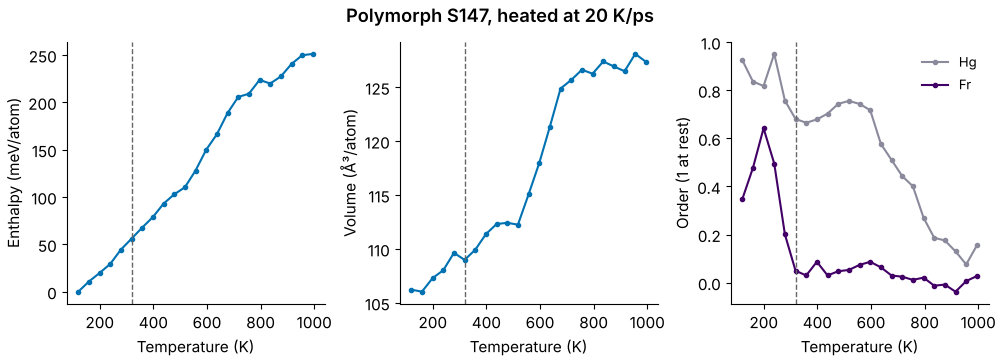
The enthalpy (from the first point), volume and each element's order as polymorph S147 is heated at 20 K/ps in the learned potential PET-MAD. The dashed line, at 319 K, is where the order's mean over the atoms falls under 0.25 for good.

Heated at 20 K/ps, the crystal lost its order at about 319 K, and all its atoms flowed from about 637 K.

Another run, with the order's mean over the atoms, and the least move among the elements:

| T (K) | Enthalpy (meV/atom) | V (Å³/atom) | Mean order | Move |
| --- | --- | --- | --- | --- |
| 120 | 0.0 | 106.979 | 0.79 | 0.00 |
| 160 | 11.7 | 107.483 | 0.73 | 0.02 |
| 199 | 22.8 | 107.661 | 0.56 | 0.39 |
| 239 | 33.2 | 108.057 | 0.44 | 0.83 |
| 279 | 44.0 | 108.469 | 0.35 | 0.04 |
| 319 | 55.3 | 109.061 | 0.34 | 0.04 |
| 358 | 69.0 | 109.592 | 0.43 | 0.05 |
| 398 | 80.9 | 110.919 | 0.47 | 0.08 |
| 438 | 86.3 | 111.962 | 0.41 | 0.20 |
| 478 | 100.5 | 112.360 | 0.35 | 0.27 |
| 518 | 116.5 | 113.581 | 0.34 | 0.23 |
| 557 | 127.1 | 114.556 | 0.29 | 0.28 |
| 597 | 137.3 | 116.526 | 0.17 | 1.26 |
| 637 | 162.0 | 118.580 | 0.12 | 2.16 |
| 677 | 183.2 | 119.191 | 0.09 | 2.44 |
| 716 | 203.7 | 122.098 | 0.10 | 6.93 |
| 756 | 208.0 | 125.010 | 0.08 | 11.04 |
| 796 | 213.6 | 127.281 | 0.07 | 9.54 |
| 836 | 223.5 | 128.615 | 0.03 | 10.06 |
| 876 | 229.4 | 129.897 | 0.00 | 15.46 |
| 915 | 249.0 | 135.503 | 0.03 | 14.58 |
| 955 | 265.9 | 136.029 | 0.02 | 17.45 |
| 995 | 286.5 | 135.401 | 0.03 | 21.08 |

Another run, with the order's mean over the atoms, and the least move among the elements:

| T (K) | Enthalpy (meV/atom) | V (Å³/atom) | Mean order | Move |
| --- | --- | --- | --- | --- |
| 120 | 0.0 | 106.543 | 0.47 | 0.00 |
| 160 | 11.6 | 106.414 | 0.25 | 0.06 |
| 199 | 20.9 | 107.348 | 0.24 | 1.01 |
| 239 | 35.3 | 107.907 | 0.27 | 0.31 |
| 279 | 45.2 | 108.664 | 0.32 | 0.18 |
| 319 | 56.2 | 110.700 | 0.38 | 0.29 |
| 358 | 69.3 | 112.519 | 0.33 | 0.06 |
| 398 | 77.5 | 112.973 | 0.28 | 0.12 |
| 438 | 88.0 | 113.870 | 0.30 | 0.07 |
| 478 | 99.5 | 114.849 | 0.23 | 0.23 |
| 518 | 120.2 | 116.578 | 0.17 | 0.66 |
| 557 | 137.7 | 118.531 | 0.16 | 0.58 |
| 597 | 135.2 | 118.643 | 0.13 | 0.29 |
| 637 | 156.7 | 121.159 | 0.09 | 1.43 |
| 677 | 162.3 | 122.983 | 0.10 | 1.24 |
| 716 | 182.0 | 122.021 | 0.10 | 2.75 |
| 756 | 185.8 | 123.844 | 0.08 | 4.87 |
| 796 | 192.0 | 124.566 | 0.04 | 4.70 |
| 836 | 207.1 | 127.311 | 0.07 | 12.75 |
| 876 | 238.6 | 127.917 | 0.03 | 9.11 |
| 915 | 245.7 | 128.079 | 0.04 | 11.66 |
| 955 | 261.6 | 130.357 | 0.03 | 10.61 |
| 995 | 262.6 | 132.675 | 0.02 | 17.62 |
| 1035 | 290.5 | 133.248 | -0.01 | 23.03 |

Read in the same way, the runs give:

| Run | Order lost (K) | Flows (K) |
| --- | --- | --- |
| 1 | 319 | 637 |
| 2 | 597 | 637 |
| 3 | 478 | 716 |

Over 3 independent heating runs the order was lost at 465 ± 81 K. That error is the runs' scatter, and leaves out the potential's own. It is the standard error of the mean, or half the step between rows if that is larger.

The crystal was to be compared with its melt at 600 K, but by itself it had lost most of its order at 475 K, so those runs are set aside. So there is no melting point, and the heating gives only an upper bound on where this structure survives.

## Runs at fixed temperatures

Independent runs began from the crystal at rest. Each settled for 5 ps and was measured for 10 ps at zero pressure, and then ran for 10 ps in its mean cell with a weak thermostat, so that the vibrations are undisturbed. The temperatures were chosen from the runs above. The enthalpy is measured from the crystal at rest, and errors are from five blocks, taken 1.5 times since blocks so short are correlated.

| T set (K) | T found (K) | Enthalpy (meV/atom) | V (Å³/atom) | a (Å) | b (Å) | c (Å) | α (°) | β (°) | γ (°) |
| --- | --- | --- | --- | --- | --- | --- | --- | --- | --- |
| 300 | 309 | 89.8 ± 2.2 | 112.419 ± 0.980 | 5.573 ± 0.028 | 5.599 ± 0.017 | 49.731 ± 0.228 | 87.43 ± 0.11 | 88.14 ± 0.14 | 60.50 ± 0.18 |
| 400 | 421 | 127.0 ± 2.4 | 113.398 ± 0.953 | 5.471 ± 0.016 | 5.562 ± 0.008 | 50.986 ± 0.361 | 91.06 ± 0.33 | 89.39 ± 0.18 | 61.35 ± 0.21 |
| 475 | 476 | 149.3 ± 3.1 | 113.124 ± 1.616 | 5.600 ± 0.029 | 5.650 ± 0.038 | 49.120 ± 0.110 | 89.10 ± 0.29 | 87.69 ± 0.39 | 60.95 ± 0.21 |
| 550 | 546 | 166.3 ± 6.0 | 114.064 ± 0.946 | 5.659 ± 0.025 | 5.550 ± 0.021 | 49.714 ± 0.216 | 90.53 ± 0.57 | 89.32 ± 0.61 | 61.29 ± 0.10 |
| 650 | 662 | 207.4 ± 4.7 | 121.602 ± 2.555 | 5.654 ± 0.054 | 5.699 ± 0.027 | 51.159 ± 0.351 | 90.04 ± 0.49 | 89.07 ± 0.19 | 62.29 ± 0.17 |

A run that is still changing shows a drift. These are successive tenths of each measured stretch, as the enthalpy in meV per atom and V in Å³ per atom.

| Tenth | 300 K | 400 K | 475 K | 550 K | 650 K |
| --- | --- | --- | --- | --- | --- |
| 1 | 88.3, 110.206 | 129.8, 111.136 | 149.1, 109.488 | 169.9, 111.144 | 202.9, 116.238 |
| 2 | 95.5, 110.548 | 131.8, 111.659 | 159.6, 110.453 | 167.2, 112.381 | 192.7, 117.600 |
| 3 | 91.9, 110.964 | 123.5, 112.289 | 153.4, 111.006 | 160.5, 113.910 | 198.1, 118.939 |
| 4 | 87.4, 111.614 | 126.9, 112.276 | 147.3, 112.167 | 152.6, 113.643 | 207.8, 119.474 |
| 5 | 93.7, 113.351 | 121.5, 114.257 | 144.4, 112.376 | 153.9, 115.363 | 216.1, 120.679 |
| 6 | 91.9, 113.813 | 132.3, 114.486 | 140.2, 113.570 | 159.4, 114.853 | 211.5, 121.420 |
| 7 | 90.5, 113.630 | 134.9, 114.635 | 146.6, 115.115 | 171.4, 115.280 | 206.6, 123.195 |
| 8 | 90.6, 113.365 | 127.9, 114.457 | 148.1, 114.680 | 178.7, 113.434 | 208.0, 124.276 |
| 9 | 85.0, 113.473 | 119.5, 114.263 | 154.7, 115.394 | 177.6, 114.054 | 212.0, 125.318 |
| 10 | 84.8, 113.228 | 123.5, 114.280 | 149.0, 116.328 | 167.9, 115.827 | 216.8, 127.157 |

Straight lines were put through the runs at 300 and 400 K. They take the two coldest runs, and further ones for as long as the framework stands, no element diffuses and the relaxed frame stays within 3 meV per atom of the coldest's (below). A line's slope is Σ (T − T̄) y / Σ (T − T̄)², where T is the temperature found and Σ (T − T̄)² = 6272 K². With y = ln V, the volume's expansion is 0.486/6272 = 77 ± 108 × 10⁻⁶/K. The same for a, b and c gives -165 ± 51, -60 ± 30 and 223 ± 75 × 10⁻⁶/K. With y the enthalpy in meV, the heat capacity is 2084/6272 = 0.3322 meV/K per atom, or 3.86 ± 0.34 k. The errors are from the blocks' errors, or from the points' scatter about the line where that is larger. These are means over that range with classical nuclei, and a classical harmonic crystal has exactly 3 k. Here the frame from 400 K relaxes to 3.1 meV per atom above that from 300 K, so the slopes need not be those of the undisturbed crystal at 300 K.

In polymorph S147 the volume had not settled at fixed temperature: over the 10 ps in which it was averaged, it drifted by +3.6% at 300 K, +3.5% at 400 K, +6.7% at 475 K and +9.5% at 650 K. So those runs' volumes and enthalpies aren't equilibrium values, which the ± doesn't cover. The expansion and heat capacity partly measure that drift. There are too few colder, steady runs to fit them without it, so neither is known.



## Whether it survives

The last frame of each run was relaxed at 0 K, cell and all. A crystal that only vibrated returns to its starting energy, one that gathered defects ends above it, and an end below it is a lower structure or distortion that this box can hold. The framework counts as standing if the order's mean over the atoms is over 0.2 and some element's is over 0.3.

| T (K) | Hg order | Fr order | Mean order | Relaxed energy (meV/atom) | Relaxed V (Å³/atom) | Atoms off their sites |
| --- | --- | --- | --- | --- | --- | --- |
| 300 | 0.93 | 0.24 | 0.35 | 8.5 | 108.542 | 68 Fr |
| 400 | 0.89 | 0.09 | 0.22 | 11.6 | 110.414 | 69 Fr |
| 475 | 0.67 | 0.05 | 0.15 | 18.2 | 109.869 | 18 Hg, 90 Fr |
| 550 | 0.29 | 0.04 | 0.08 | 48.8 | 114.634 | 17 Hg, 89 Fr |
| 650 | 0.17 | 0.00 | 0.03 | 46.8 | 113.546 | 17 Hg, 89 Fr |

The framework stood for 25 ps in the first runs at 300 and 400 K, but their slow box or short length may have held it together, so that survival isn't reliable. The framework lost most or all of its order at 475, 550 and 650 K, whether by melting, by groups that turn or slide, or by a change of structure. That from 550 K ended 48.8 meV per atom above the starting structure, with 106 atoms more than 0.7 Å from any starting site of their element, and 300, 400, 475 and 650 K gave a higher state too. Most Hg atoms were at some time over 1 Å from their first site at 400 K, though no D was resolved. Wide swings, groups that turn or tilt, and a few hops can each do that. Fr diffused through the standing framework at 300 and 400 K, with D = 2.0 × 10⁻⁵ cm²/s at 400 K. At 300 K, though, its net moves are highly correlated (0.81) with those of the copies in the next cell, so there they probably come from sliding, and not from diffusion.

Lost order needn't be melting: an element whose atoms stay, or that keeps a reflection well above chance (2/√atoms), is still ordered, as when groups turn or layers or chains slide. Its size is the Bragg amplitude per atom, at most 1, over three frames from the last fifth of the run, and only reflections over chance or 0.5 at rest are searched.

| T (K) | element | atoms | beyond 2 Å | beyond 6 Å | its strongest reflection | at rest | at the end | chance can give |
| --- | --- | --- | --- | --- | --- | --- | --- | --- |
| 475 | Hg | 18 | 0 | 0 | 0 0 1 | 1.00 | 1.00 | 0.47 |
| 475 | Fr | 90 | 68 | 17 | 0 0 10 | 0.97 | 0.29 | 0.21 |
| 550 | Hg | 18 | 18 | 3 | 0 0 1 | 1.00 | 0.98 | 0.47 |
| 550 | Fr | 90 | 87 | 40 | 0 1 4 | 0.26 | 0.25 | 0.21 |
| 650 | Hg | 18 | 17 | 2 | 0 0 1 | 1.00 | 0.97 | 0.47 |
| 650 | Fr | 90 | 88 | 52 | 1 1 4 | 0.26 | 0.19 | 0.21 |

## Thermal motion

The atoms' paths were followed over the last 20 ps of each run.

The mean squared displacement of Hg, in Å²:

| Time (ps) | 300 K | 400 K | 475 K | 550 K | 650 K |
| --- | --- | --- | --- | --- | --- |
| 0.05 | 0.012 | 0.015 | 0.019 | 0.023 | 0.024 |
| 0.10 | 0.043 | 0.054 | 0.068 | 0.082 | 0.087 |
| 0.15 | 0.090 | 0.110 | 0.141 | 0.170 | 0.178 |
| 0.20 | 0.147 | 0.178 | 0.230 | 0.277 | 0.286 |
| 0.31 | 0.271 | 0.325 | 0.428 | 0.517 | 0.533 |
| 0.51 | 0.445 | 0.537 | 0.774 | 0.972 | 1.027 |
| 0.82 | 0.440 | 0.589 | 1.043 | 1.500 | 1.645 |
| 1.27 | 0.389 | 0.564 | 1.241 | 2.122 | 2.350 |
| 1.99 | 0.363 | 0.584 | 1.750 | 2.979 | 3.400 |
| 3.01 | 0.427 | 0.588 | 2.400 | 4.000 | 4.645 |
| 3.98 | 0.394 | 0.628 | 3.210 | 5.198 | 5.692 |
| 5.00 | 0.410 | 0.676 | 3.861 | 6.196 | 6.790 |
| 6.02 | 0.386 | 0.671 | 4.424 | 6.675 | 7.771 |
| 6.99 | 0.417 | 0.647 | 4.720 | 6.973 | 8.823 |
| 8.01 | 0.424 | 0.655 | 5.377 | 7.551 | 9.900 |

The mean squared displacement of Fr, in Å²:

| Time (ps) | 300 K | 400 K | 475 K | 550 K | 650 K |
| --- | --- | --- | --- | --- | --- |
| 0.05 | 0.010 | 0.015 | 0.018 | 0.022 | 0.026 |
| 0.10 | 0.038 | 0.053 | 0.068 | 0.080 | 0.095 |
| 0.15 | 0.081 | 0.113 | 0.144 | 0.170 | 0.198 |
| 0.20 | 0.139 | 0.192 | 0.242 | 0.288 | 0.333 |
| 0.31 | 0.287 | 0.396 | 0.494 | 0.587 | 0.678 |
| 0.51 | 0.650 | 0.893 | 1.104 | 1.318 | 1.549 |
| 0.82 | 1.142 | 1.580 | 1.985 | 2.399 | 2.917 |
| 1.27 | 1.572 | 2.292 | 2.919 | 3.704 | 4.711 |
| 1.99 | 1.941 | 3.308 | 4.250 | 5.528 | 7.375 |
| 3.01 | 2.102 | 4.498 | 6.043 | 7.977 | 11.005 |
| 3.98 | 2.498 | 5.703 | 7.605 | 10.385 | 14.348 |
| 5.00 | 2.875 | 6.947 | 9.227 | 12.891 | 17.948 |
| 6.02 | 2.990 | 8.129 | 10.822 | 14.861 | 21.683 |
| 6.99 | 3.156 | 9.345 | 12.152 | 16.928 | 25.384 |
| 8.01 | 3.359 | 10.571 | 13.343 | 19.162 | 29.558 |

U is the variance of an atom's position along one direction, for the atoms that kept to one site, with their mean position over each picosecond within 1 Å of it, and B = 8π²U is the thermal factor that diffraction would measure. Their errors are from the scatter among copies of one site, and from how far the run was off its temperature, and are doubled, since the copies don't move independently. The counts and the furthest move compare an atom's mean position in the last picosecond with that in the first, so they leave out vibration and fast turning. D is a sixth of the slope of the mean squared displacement, between a tenth and four tenths of the run. It is resolved if it's over three times its error, from resampling the atoms, and ten atoms went beyond 2 Å, or if it's over twice its error and five went beyond 6 Å. The element then diffuses if two went beyond 6 Å, and otherwise D is an upper limit. Short of that, it changes place if any atom went beyond 2 Å, and strays if over a quarter of its atoms didn't keep to one site. Otherwise it vibrates, off its site if half its atoms ended over 0.5 Å from any. The box counts as shifted if a fifth of every element went beyond 2 Å, or lay off its sites once relaxed (half, if that changed the energy by over 1.5 meV per atom). U and B are then upper limits, and only an element that went half as far again as any other gets a D. A run that lost its order gets no D, which would not be this crystal's.

| T (K) | Element | Atoms | Kept one site | Median from a site (Å) | U (Å²) | B (Å²) | Over 2 Å | Over 6 Å | Furthest (Å) | D (cm²/s) | Verdict |
| --- | --- | --- | --- | --- | --- | --- | --- | --- | --- | --- | --- |
| 300 | Hg | 18 | 18 | 0.26 | 0.0665 ± 0.0055 | 5.25 ± 0.44 | 0 | 0 | 0.9 | not resolved | vibrates |
| 300 | Fr | 90 | 18 | 1.21 | 0.0689 ± 0.0070 | 5.44 ± 0.56 | 31 | 6 | 7.1 | 4.07e-6 ± 5.31e-7 | diffuses |
| 400 | Hg | 18 | 0 | 0.45 | none | none | 0 | 0 | 1.1 | not resolved | strays |
| 400 | Fr | 90 | 0 | 2.30 | none | none | 55 | 27 | 11.3 | 2.01e-5 ± 2.29e-6 | diffuses |
| 475 | Hg | 18 | 0 | 1.73 | none | none | 0 | 0 | 2.0 | not given | order lost |
| 475 | Fr | 90 | 0 | 2.50 | none | none | 68 | 17 | 11.8 | not given | order lost |
| 550 | Hg | 18 | 0 | 1.85 | none | none | 18 | 3 | 7.2 | not given | order lost |
| 550 | Fr | 90 | 0 | 2.43 | none | none | 87 | 40 | 13.1 | not given | order lost |
| 650 | Hg | 18 | 0 | 2.44 | none | none | 17 | 2 | 6.4 | not given | order lost |
| 650 | Fr | 90 | 0 | 2.67 | none | none | 88 | 52 | 15.0 | not given | order lost |

In polymorph S147 the atoms' net moves are highly correlated with those of their copies in the next cell, for Fr at 300 K (0.81). So those D probably come from whole layers or chains sliding, and not from diffusion.

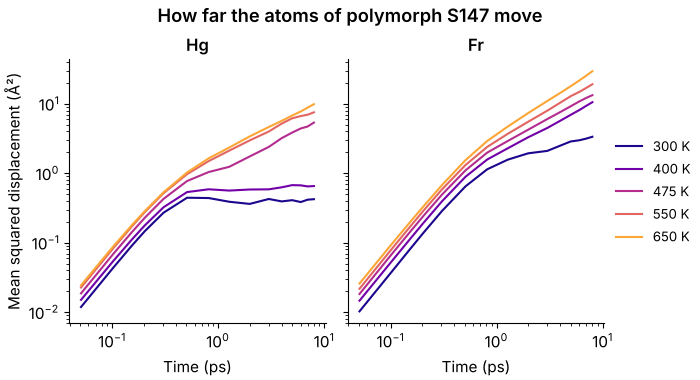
Each element's mean squared displacement against time in polymorph S147, with no defects put in. A level line is bounded motion, such as vibration or a group's turning, and one that keeps rising is hopping, diffusion or the sliding of layers or chains, or, in a run that lost its order, flow.

## Radial distributions

g(r) is the density of one element's atoms at a distance r from another's, over their mean density. It was gathered in the mean cell in steps of 0.05 Å, and is printed in steps of 0.1 Å from the first that isn't empty.

At 300 K:

| r (Å) | Hg–Hg | Hg–Fr | Fr–Fr |
| --- | --- | --- | --- |
| 2.65 | 0.33 | 0 | 0 |
| 2.75 | 3.17 | 0 | 0 |
| 2.85 | 11.73 | 0 | 0 |
| 2.95 | 18.08 | 0 | 0 |
| 3.05 | 27.26 | 0 | 0 |
| 3.15 | 27.21 | 0 | 0 |
| 3.25 | 16.28 | 0.07 | 0 |
| 3.35 | 19.14 | 0.17 | 0 |
| 3.45 | 8.44 | 0.58 | 0 |
| 3.55 | 6.63 | 1.36 | 0 |
| 3.65 | 5.93 | 3.02 | 0 |
| 3.75 | 3.75 | 4.69 | 0 |
| 3.85 | 1.61 | 5.47 | 0 |
| 3.95 | 1.99 | 5.27 | 0 |
| 4.05 | 1.31 | 5.09 | 0 |
| 4.15 | 1.11 | 4.41 | 0.01 |
| 4.25 | 0.40 | 3.43 | 0.05 |
| 4.35 | 0.25 | 2.36 | 0.09 |
| 4.45 | 0 | 1.40 | 0.20 |
| 4.55 | 0.12 | 1.13 | 0.28 |
| 4.65 | 0.33 | 0.50 | 0.37 |
| 4.75 | 1.27 | 0.39 | 0.63 |
| 4.85 | 1.01 | 0.27 | 0.90 |
| 4.95 | 1.65 | 0.11 | 1.08 |
| 5.05 | 2.79 | 0.07 | 1.41 |
| 5.15 | 6.64 | 0.01 | 1.69 |
| 5.25 | 9.94 | 0.01 | 2.15 |
| 5.35 | 9.25 | 0 | 2.47 |
| 5.45 | 10.84 | 0 | 2.75 |
| 5.55 | 13.31 | 0 | 2.85 |
| 5.65 | 10.39 | 0.01 | 3.01 |
| 5.75 | 10.53 | 0.03 | 2.76 |
| 5.85 | 8.43 | 0.03 | 2.56 |
| 5.95 | 7.76 | 0.03 | 2.31 |

At 400 K:

| r (Å) | Hg–Hg | Hg–Fr | Fr–Fr |
| --- | --- | --- | --- |
| 2.65 | 0.67 | 0 | 0 |
| 2.75 | 3.47 | 0 | 0 |
| 2.85 | 17.14 | 0 | 0 |
| 2.95 | 22.10 | 0 | 0 |
| 3.05 | 32.34 | 0 | 0 |
| 3.15 | 21.27 | 0 | 0 |
| 3.25 | 17.35 | 0.02 | 0 |
| 3.35 | 12.90 | 0.26 | 0 |
| 3.45 | 9.28 | 0.85 | 0 |
| 3.55 | 6.49 | 1.83 | 0 |
| 3.65 | 6.69 | 2.96 | 0 |
| 3.75 | 3.07 | 5.03 | 0 |
| 3.85 | 1.96 | 5.32 | 0 |
| 3.95 | 0.93 | 5.79 | 0 |
| 4.05 | 1.33 | 5.03 | 0.01 |
| 4.15 | 0.70 | 4.36 | 0.02 |
| 4.25 | 0.27 | 3.11 | 0.12 |
| 4.35 | 0.38 | 2.36 | 0.19 |
| 4.45 | 0.49 | 1.34 | 0.28 |
| 4.55 | 0.24 | 1.07 | 0.53 |
| 4.65 | 0.66 | 0.52 | 0.78 |
| 4.75 | 0.75 | 0.32 | 0.95 |
| 4.85 | 2.15 | 0.14 | 1.26 |
| 4.95 | 3.13 | 0.15 | 1.48 |
| 5.05 | 4.72 | 0.03 | 1.77 |
| 5.15 | 6.43 | 0.05 | 1.82 |
| 5.25 | 9.78 | 0 | 2.04 |
| 5.35 | 11.43 | 0.01 | 2.23 |
| 5.45 | 11.52 | 0.02 | 2.32 |
| 5.55 | 11.01 | 0.02 | 2.54 |
| 5.65 | 10.55 | 0.02 | 2.27 |
| 5.75 | 10.76 | 0.05 | 2.25 |
| 5.85 | 9.36 | 0.08 | 2.14 |
| 5.95 | 8.29 | 0.10 | 1.93 |

At 475 K:

| r (Å) | Hg–Hg | Hg–Fr | Fr–Fr |
| --- | --- | --- | --- |
| 2.65 | 0.68 | 0 | 0 |
| 2.75 | 3.46 | 0 | 0 |
| 2.85 | 10.29 | 0 | 0 |
| 2.95 | 21.23 | 0 | 0 |
| 3.05 | 22.95 | 0 | 0 |
| 3.15 | 21.56 | 0 | 0 |
| 3.25 | 19.52 | 0.04 | 0 |
| 3.35 | 16.94 | 0.36 | 0 |
| 3.45 | 8.28 | 1.04 | 0 |
| 3.55 | 6.46 | 2.11 | 0 |
| 3.65 | 3.78 | 3.41 | 0 |
| 3.75 | 4.79 | 4.20 | 0 |
| 3.85 | 2.28 | 4.90 | 0.01 |
| 3.95 | 2.46 | 4.49 | 0.02 |
| 4.05 | 2.48 | 4.07 | 0.03 |
| 4.15 | 1.94 | 3.71 | 0.06 |
| 4.25 | 0.66 | 2.93 | 0.24 |
| 4.35 | 0.63 | 2.31 | 0.38 |
| 4.45 | 0.85 | 1.80 | 0.54 |
| 4.55 | 1.40 | 1.30 | 0.92 |
| 4.65 | 0.33 | 0.99 | 0.95 |
| 4.75 | 0.96 | 0.59 | 1.14 |
| 4.85 | 1.84 | 0.51 | 1.34 |
| 4.95 | 1.66 | 0.24 | 1.72 |
| 5.05 | 3.66 | 0.25 | 1.77 |
| 5.15 | 6.70 | 0.09 | 1.78 |
| 5.25 | 5.93 | 0.10 | 2.00 |
| 5.35 | 8.65 | 0.05 | 1.92 |
| 5.45 | 10.42 | 0.11 | 2.12 |
| 5.55 | 9.28 | 0.06 | 2.05 |
| 5.65 | 9.33 | 0.16 | 2.01 |
| 5.75 | 8.79 | 0.09 | 1.88 |
| 5.85 | 9.96 | 0.13 | 1.86 |
| 5.95 | 7.32 | 0.18 | 1.84 |

At 550 K:

| r (Å) | Hg–Hg | Hg–Fr | Fr–Fr |
| --- | --- | --- | --- |
| 2.65 | 1.03 | 0 | 0 |
| 2.75 | 11.16 | 0 | 0 |
| 2.85 | 15.42 | 0 | 0 |
| 2.95 | 19.71 | 0 | 0 |
| 3.05 | 22.35 | 0 | 0 |
| 3.15 | 15.56 | 0.12 | 0 |
| 3.25 | 10.59 | 0.32 | 0 |
| 3.35 | 9.50 | 0.91 | 0 |
| 3.45 | 6.31 | 1.40 | 0 |
| 3.55 | 6.94 | 2.63 | 0 |
| 3.65 | 4.34 | 2.87 | 0 |
| 3.75 | 3.78 | 3.50 | 0.01 |
| 3.85 | 2.78 | 3.76 | 0.03 |
| 3.95 | 2.48 | 3.52 | 0.04 |
| 4.05 | 1.62 | 2.98 | 0.11 |
| 4.15 | 2.53 | 2.72 | 0.24 |
| 4.25 | 2.01 | 2.62 | 0.29 |
| 4.35 | 2.81 | 1.65 | 0.55 |
| 4.45 | 2.45 | 1.59 | 0.69 |
| 4.55 | 3.61 | 1.29 | 1.10 |
| 4.65 | 3.13 | 1.03 | 1.19 |
| 4.75 | 4.08 | 1.04 | 1.31 |
| 4.85 | 2.88 | 0.86 | 1.54 |
| 4.95 | 4.34 | 0.77 | 1.59 |
| 5.05 | 4.27 | 0.76 | 1.75 |
| 5.15 | 3.93 | 0.64 | 1.82 |
| 5.25 | 4.30 | 0.70 | 1.72 |
| 5.35 | 3.80 | 0.68 | 1.93 |
| 5.45 | 5.62 | 0.51 | 1.84 |
| 5.55 | 5.02 | 0.62 | 1.69 |
| 5.65 | 5.61 | 0.71 | 1.88 |
| 5.75 | 5.27 | 0.67 | 1.76 |
| 5.85 | 4.74 | 0.67 | 1.66 |
| 5.95 | 5.00 | 0.81 | 1.65 |

At 650 K:

| r (Å) | Hg–Hg | Hg–Fr | Fr–Fr |
| --- | --- | --- | --- |
| 2.55 | 0.40 | 0 | 0 |
| 2.65 | 1.44 | 0 | 0 |
| 2.75 | 9.47 | 0 | 0 |
| 2.85 | 14.01 | 0 | 0 |
| 2.95 | 18.58 | 0 | 0 |
| 3.05 | 22.74 | 0 | 0 |
| 3.15 | 14.32 | 0.05 | 0 |
| 3.25 | 9.81 | 0.39 | 0 |
| 3.35 | 8.04 | 0.83 | 0 |
| 3.45 | 6.74 | 1.66 | 0 |
| 3.55 | 5.94 | 2.21 | 0 |
| 3.65 | 3.69 | 2.71 | 0.01 |
| 3.75 | 3.49 | 3.82 | 0.01 |
| 3.85 | 3.14 | 3.36 | 0.03 |
| 3.95 | 2.81 | 3.61 | 0.08 |
| 4.05 | 3.16 | 3.48 | 0.17 |
| 4.15 | 2.40 | 2.79 | 0.23 |
| 4.25 | 2.71 | 2.62 | 0.39 |
| 4.35 | 2.61 | 2.09 | 0.60 |
| 4.45 | 1.57 | 1.77 | 0.77 |
| 4.55 | 3.49 | 1.49 | 0.98 |
| 4.65 | 2.26 | 1.28 | 1.23 |
| 4.75 | 1.71 | 1.31 | 1.34 |
| 4.85 | 4.28 | 1.04 | 1.53 |
| 4.95 | 3.27 | 0.83 | 1.61 |
| 5.05 | 3.54 | 0.81 | 1.62 |
| 5.15 | 3.59 | 0.79 | 1.65 |
| 5.25 | 4.67 | 0.71 | 1.57 |
| 5.35 | 2.89 | 0.84 | 1.78 |
| 5.45 | 4.17 | 0.83 | 1.56 |
| 5.55 | 4.60 | 0.67 | 1.71 |
| 5.65 | 5.82 | 0.69 | 1.64 |
| 5.75 | 4.99 | 0.64 | 1.63 |
| 5.85 | 4.60 | 0.75 | 1.57 |
| 5.95 | 3.71 | 0.72 | 1.53 |

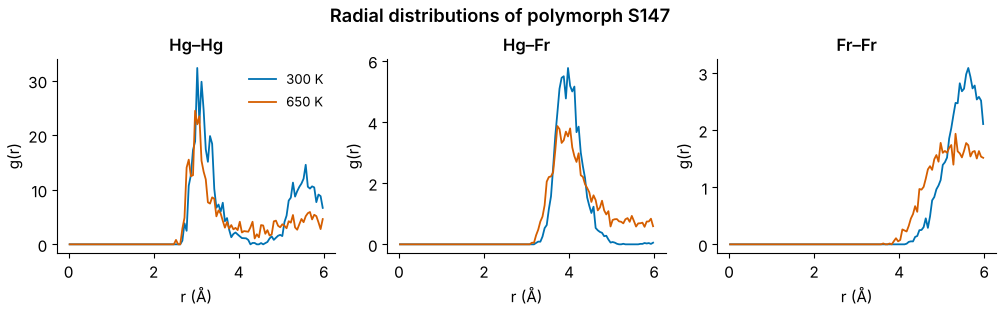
The radial distribution of each pair of elements in polymorph S147, at 300 and 650 K.

The number of neighbours is the integral of 4πr²ρ g(r) out to the minimum after the first peak, on the finer steps. A peak under 0.8 doesn't count, and a pair is left out unless g(r), smoothed, then falls to under 1 and under 0.6 of the peak within the range gathered.

| T (K) | Pair | Peak (Å) | Height | Minimum (Å) | Of the second round the first | Of the first round the second |
| --- | --- | --- | --- | --- | --- | --- |
| 300 | Hg–Hg | 3.03 | 32.3 | 4.50 | 3.00 | 3.00 |
| 400 | Hg–Hg | 3.03 | 32.6 | 4.30 | 2.97 | 2.97 |
| 475 | Hg–Hg | 3.08 | 23.9 | 4.70 | 3.04 | 3.04 |
| 300 | Hg–Fr | 3.98 | 5.8 | 5.45 | 6.00 | 1.20 |
| 400 | Hg–Fr | 3.93 | 6.2 | 5.35 | 6.00 | 1.20 |
| 475 | Hg–Fr | 3.88 | 5.2 | 5.40 | 5.98 | 1.20 |
| 550 | Hg–Fr | 3.83 | 3.8 | 5.50 | 6.15 | 1.23 |
| 650 | Hg–Fr | 3.73 | 3.9 | 5.70 | 6.63 | 1.33 |

## Vibrational spectra

Each element's spectrum is the power of the Fourier transform of its velocities, in overlapping windows of 4 ps, with the frequencies corrected for the time step. For comparison the 324 harmonic modes of the same box were found at 0 K by finite displacements, up to 2.4 THz, and none is imaginary beyond 0.3i THz. The difference between the two is from expansion and anharmonic motion.

The spectrum of Hg in 1/THz, smoothed by a Gaussian of σ = 0.15 THz, up to 2.6 THz and without the empty rows:

| THz | Harmonic | 300 K | 400 K | 475 K | 550 K | 650 K |
| --- | --- | --- | --- | --- | --- | --- |
| 0.12 | 0.054 | 0.116 | 0.149 | 0.175 | 0.449 | 0.601 |
| 0.38 | 0.178 | 0.320 | 0.343 | 0.435 | 0.542 | 0.633 |
| 0.62 | 0.447 | 0.696 | 0.651 | 0.794 | 0.571 | 0.604 |
| 0.88 | 0.999 | 0.971 | 0.837 | 0.906 | 0.546 | 0.500 |
| 1.12 | 1.272 | 0.800 | 0.728 | 0.661 | 0.470 | 0.387 |
| 1.38 | 0.794 | 0.457 | 0.498 | 0.391 | 0.364 | 0.299 |
| 1.62 | 0.176 | 0.263 | 0.312 | 0.233 | 0.269 | 0.211 |
| 1.88 | 0.054 | 0.140 | 0.181 | 0.138 | 0.182 | 0.134 |
| 2.12 | 0.007 | 0.075 | 0.096 | 0.081 | 0.125 | 0.094 |
| 2.38 | 0.000 | 0.041 | 0.051 | 0.045 | 0.088 | 0.066 |
| 2.62 | 0.000 | 0.025 | 0.033 | 0.028 | 0.054 | 0.043 |

The spectrum of Fr in 1/THz, smoothed by a Gaussian of σ = 0.15 THz, up to 2.6 THz and without the empty rows:

| THz | Harmonic | 300 K | 400 K | 475 K | 550 K | 650 K |
| --- | --- | --- | --- | --- | --- | --- |
| 0.12 | 0.217 | 0.647 | 0.705 | 0.713 | 0.817 | 0.900 |
| 0.38 | 0.717 | 0.993 | 0.916 | 0.952 | 0.925 | 0.946 |
| 0.62 | 0.874 | 0.999 | 0.948 | 0.948 | 0.844 | 0.799 |
| 0.88 | 0.674 | 0.636 | 0.640 | 0.614 | 0.544 | 0.493 |
| 1.12 | 0.398 | 0.280 | 0.272 | 0.266 | 0.250 | 0.223 |
| 1.38 | 0.310 | 0.110 | 0.101 | 0.098 | 0.105 | 0.089 |
| 1.62 | 0.257 | 0.043 | 0.040 | 0.039 | 0.047 | 0.036 |
| 1.88 | 0.216 | 0.019 | 0.017 | 0.018 | 0.021 | 0.016 |
| 2.12 | 0.183 | 0.009 | 0.009 | 0.009 | 0.010 | 0.008 |
| 2.38 | 0.110 | 0.005 | 0.005 | 0.005 | 0.006 | 0.004 |
| 2.62 | 0.013 | 0.003 | 0.003 | 0.003 | 0.003 | 0.003 |

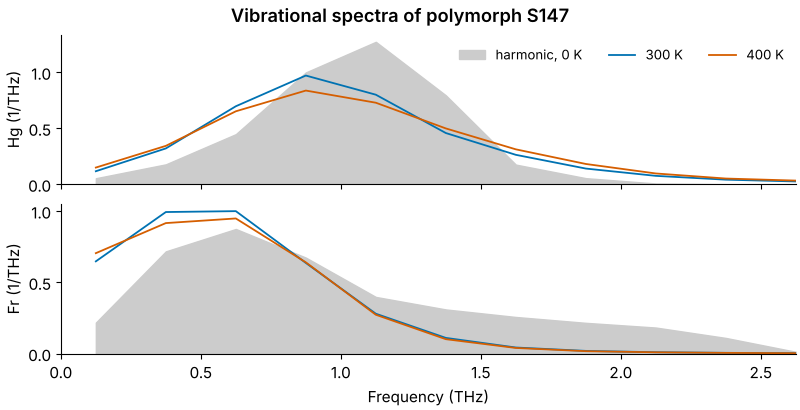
Each element's vibrational spectrum in polymorph S147, from its velocities at 300 and 400 K, over the harmonic spectrum of the same box at 0 K (grey). Each curve has an area of 1.

Each element's mean frequency is the first moment of its spectrum before smoothing, from 0.2 THz to a quarter above the highest harmonic mode. Broad tails count in it, so it can rise while the peaks fall. The table has it in THz, with the error from the scatter between parts of the run, as a root mean square over the temperatures, and its change from the harmonic one.

| Element | Harmonic | 300 K | 400 K | 475 K | 550 K | 650 K |
| --- | --- | --- | --- | --- | --- | --- |
| Hg | 1.04 | 1.03 ± 0.03 (−0.4%) | 1.07 ± 0.03 (+2.8%) | 0.98 ± 0.03 (−5.1%) | 1.03 ± 0.03 (−0.7%) | 0.94 ± 0.03 (−9.7%) |
| Fr | 0.95 | 0.62 ± 0.01 (−34.4%) | 0.63 ± 0.01 (−33.8%) | 0.62 ± 0.01 (−34.8%) | 0.62 ± 0.01 (−35.0%) | 0.59 ± 0.01 (−37.9%) |
